# Isotope shifts of the vibrations: CsRbAgBrF2, polymorph F1

The nominal charges in CsRbAgBrF2 are Cs +1, Rb +1, Ag +1, Br -1 and F -1.

The state of this polymorph that was run is S1.

The modes are from r²SCAN+rVV10, in our DFT code.

Changing an isotope changes the masses and leaves the force constants alone, so the shifts show which atoms each line belongs to. The dynamical matrix was built again from the force constants that were calculated for the vibrations at Γ, with each of the elements below in turn given another mass, and modes were paired by the overlap of their eigenvectors. A star marks a pair whose squared overlap is under 0.7, where the new mass mixes neighbouring modes and the shift means little. The masses are physical constants.

| Element | Usual mass (amu) | Substituted mass (amu) |
| --- | --- | --- |
| Br | 79.904 | 80.916 |
| Rb | 85.468 | 86.909 |
| Ag | 107.868 | 108.905 |

| cm⁻¹ | Symmetry | Br's share (%), and shift with ⁸¹Br (cm⁻¹) | Rb's share (%), and shift with ⁸⁷Rb (cm⁻¹) | Ag's share (%), and shift with ¹⁰⁹Ag (cm⁻¹) |
| --- | --- | --- | --- | --- |
| 35.1 | B3g | 2, 0.00 | 0, 0.00 | 59, -0.10 |
| 35.4 | B2u | 70, -0.16 | 2, 0.00 | 27, -0.05 |
| 42.2 | B2g | 27, -0.07 | 4, -0.01 | 55, -0.11 |
| 46.8 | B2g | 3, -0.01 | 6, -0.02 | 7, -0.01 |
| 50.2 | B3g | 27, -0.09 | 10, -0.04 | 29, -0.07 |
| 51.2 | B3u | 17, -0.05 | 8, -0.03 | 41, -0.10 |
| 55.8 | Ag | 15, -0.06 | 1, -0.01 | 19, -0.05 |
| 62.0 | B3u | 0, 0.00 | 54, -0.28 | 1, 0.00 |
| 64.3 | B2u | 6, -0.02 | 47, -0.25 | 38, -0.12 |
| 68.7 | Ag | 24, -0.10 | 3, -0.02 | 36, -0.12 |
| 70.7 | B1u | 3, -0.01 | 5, -0.03 | 23, -0.08 |
| 71.5 | B2g | 2, -0.01 | 73, -0.43 | 7, -0.02 |
| 73.1 | B3g | 69, -0.32 | 8, -0.05 | 3, -0.01 |
| 75.7 | B2u | 5, -0.03 | 17, -0.10 | 8, -0.03 |
| 98.2 | Ag | 0, 0.00 | 94, -0.77 | 1, 0.00 |
| 101.2 | B1u | 40, -0.25 | 56, -0.48 | 3, -0.01 |
| 105.9 | B3g | 2, -0.01 | 47, -0.42 | 5, -0.02 |
| 121.3 | B2u | 0, 0.00 | 13, -0.13 | 0, 0.00 |
| 126.9 | B3g | 0, 0.00 | 34, -0.36 | 2, -0.01 |
| 130.6 | Au | 0, 0.00 | 0, 0.00 | 0, 0.00 |
| 131.0 | Ag | 60, -0.49 | 0, 0.00 | 37, -0.23 |
| 139.2 | B1u | 36, -0.31 | 10, -0.12 | 47, -0.31 |
| 140.3 | B1g | 0, 0.00 | 0, 0.00 | 0, 0.00 |
| 140.8 | B3u | 12, -0.11 | 17, -0.20 | 6, -0.04 |
| 141.1 | B2g | 10, -0.09 | 16, -0.19 | 4, -0.03 |
| 170.5 | B3u | 53, -0.56 | 2, -0.03 | 29, -0.23 |
| 172.8 | B2g | 58, -0.63 | 1, -0.02 | 28, -0.23 |
| 191.4 | B1u | 3, -0.04 | 9, -0.14 | 0, 0.00 |
| 203.0 | Ag | 0, 0.00 | 1, -0.02 | 1, -0.01 |
| 230.8 | B2u | 0, 0.00 | 3, -0.06 | 3, -0.04 |
| 237.2 | B3g | 0, 0.00 | 0, -0.01 | 3, -0.04 |
| 300.9 | B1u | 0, -0.01 | 1, -0.03 | 3, -0.05 |
| 308.2 | Ag | 0, 0.00 | 0, -0.01 | 6, -0.09 |

For a small change of mass, or a mode that the element dominates, and unless the mode mixes with a near one of its own symmetry, a shift is close to ω[√(1 − s(1 − m/m′)) − 1], where m and m′ are the two masses and s is the element's share of the kinetic energy. That is exact for a diatomic molecule, and for any mode to first order in the change of mass. For the mode at 98 cm⁻¹ (Ag) with ⁸⁷Rb that is 98.2 × [√(1 − 0.944 × 0.0166) − 1] = -0.77 cm⁻¹, against -0.77 from the whole matrix. The shifts are harmonic, and leave out the change of volume and the disorder of a mixture of isotopes.

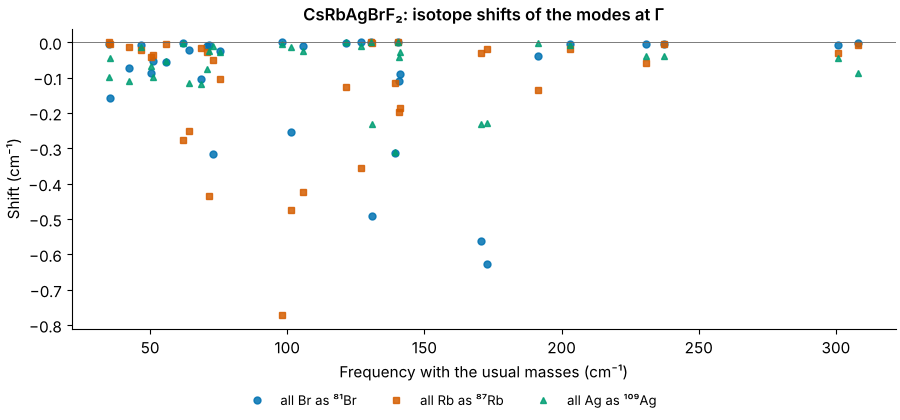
How far each real mode at Γ of polymorph F1 of CsRbAgBrF2 moves when all atoms of one element are given another isotope's mass.
